# Isotope shifts of the vibrations: KH2Pb2AuO4, polymorph F3

The nominal charges in KH2Pb2AuO4 are K +1, H +1, Pb +2, Au +1 and O -2.

The state of this polymorph that was run is F3-1.

The modes are from r²SCAN+rVV10, in our DFT code.

Changing an isotope changes the masses and leaves the force constants alone, so the shifts show which atoms each line belongs to. The dynamical matrix was built again from the force constants that were calculated for the vibrations at Γ, with each of the elements below in turn given another mass, and modes were paired by the overlap of their eigenvectors. A star marks a pair whose squared overlap is under 0.7, where the new mass mixes neighbouring modes and the shift means little. The masses are physical constants.

| Element | Usual mass (amu) | Substituted mass (amu) |
| --- | --- | --- |
| H | 1.008 | 2.014 |
| O | 15.999 | 17.999 |
| K | 39.098 | 40.962 |

| cm⁻¹ | Symmetry | H's share (%), and shift with ²H (cm⁻¹) | O's share (%), and shift with ¹⁸O (cm⁻¹) | K's share (%), and shift with ⁴¹K (cm⁻¹) |
| --- | --- | --- | --- | --- |
| 16.9 | A | 0, -0.01 | 10, -0.11 | 5, -0.02 |
| 25.9 | B | 0, -0.02 | 8, -0.13 | 4, -0.03 |
| 29.2 | A | 0, -0.05 | 11, -0.20 | 3, -0.02 |
| 31.1 | B | 1, -0.17 | 16, -0.31 | 3, -0.02 |
| 35.7 | A | 0, -0.01 | 9, -0.19 | 1, -0.01 |
| 37.8 | B | 0, -0.01 | 7, -0.16 | 0, 0.00 |
| 42.3 | A | 1, -0.13 | 15, -0.40 | 1, -0.01 |
| 43.7 | A | 0, -0.05 | 12, -0.32 | 2, -0.02 |
| 50.5 | B | 0, -0.03 | 6, -0.19 | 1, -0.01 |
| 51.5 | B | 0, -0.12 | 12, -0.37 | 11, -0.14 |
| 51.7 | A | 0, -0.14 | 15, -0.61 | 3, -0.04 |
| 53.2 | A | 1, -0.18 | 16, -0.53 | 16, -0.24 |
| 54.2 | A | 1, -0.22 | 22, -0.60 | 16, -0.17 |
| 54.7 | B | 0, -0.07 | 8, -0.28 | 11, -0.16 |
| 55.5 | B | 0, -0.06 | 5, -0.19 | 11, -0.14 |
| 59.4 | B | 1, -0.18 | 10, -0.37 | 17, -0.24 |
| 59.6 | A | 0, -0.11 | 11, -0.42 | 6, -0.10 |
| 62.1 | B | 0, -0.06 | 4, -0.15 | 8, -0.11 |
| 64.8 | B | 0, -0.12 | 11, -0.47 | 9, -0.15 |
| 64.9 | A | 0, -0.06 | 7, -0.29 | 23, -0.35 |
| 66.0 | B | 0, -0.08 | 13, -0.52 | 19, -0.31 |
| 68.8 | A | 1, -0.39 | 28, -1.22 | 25, -0.43 |
| 70.8 | B | 0, -0.17 | 11, -0.49 | 10, -0.18 |
| 72.4 | A | 0, -0.15 | 16, -0.68 | 6, -0.11 |
| 76.0 | B | 0, -0.06 | 6, -0.30 | 8, -0.18 |
| 76.0 | A | 0, -0.12 | 8, -0.38 | 20, -0.38 |
| 78.0 | B | 0, -0.12 | 6, -0.27 | 51, -0.87 |
| 78.9 | A | 1, -0.34 | 22, -1.08 | 34, -0.66 |
| 81.5 | B | 0, -0.05 | 2, -0.12 | 22, -0.43 |
| 82.1 | A | 1, -0.21 | 14, -0.65 | 20, -0.35 |
| 88.1 | A | 0, -0.09 | 8, -0.45 | 28, -0.58 |
| 90.7 | A | 0, -0.07 | 13, -0.71 | 40, -0.82 |
| 91.5 | B | 1, -0.25 | 7, -0.38 | 36, -0.75 |
| 95.8 | A | 1, -0.29 | 11, -0.68 | 33, -0.76 |
| 97.4 | B | 0, -0.15 | 5, -0.31 | 69, -1.52 |
| 99.9 | A | 0, -0.07 | 6, -0.44 | 45, -0.98 |
| 102.2 | A | 1, -0.31 | 25, -1.25 | 40, -0.90 |
| 104.5 | B | 0, -0.25 | 7, -0.46 | 81, -1.97 |
| 109.5 | B | 0, -0.19 | 7, -0.48 | 66, -1.67 |
| 113.5 | A | 2, -1.25 | 48, -3.05 | 7, -0.21 |
| 114.4 | B | 1, -0.85 | 22, -1.67 | 61, -1.64 |
| 122.1 | B | 2, -1.37 | 31, -2.99 | 9, -0.23 |
| 122.8 | B | 0, -0.08 | 7, -0.39 | 6, -0.15 |
| 123.5 | A | 1, -0.52 | 21, -1.71 | 51, -1.52 |
| 125.9 | B | 2, -0.69 | 30, -1.30 | 9, -0.24 |
| 130.6 | A | 0, -0.07 | 13, -2.34* | 7, -0.30 |
| 133.4 | A | 0, -0.14 | 35, -2.31* | 21, -0.64 |
| 137.0 | A | 0, -0.20 | 19, -1.25 | 57, -1.91 |
| 139.5 | A | 0, -0.13 | 28, -1.56 | 20, -0.40 |
| 163.2 | A | 3, -2.51 | 82, -7.53 | 10, -0.38 |
| 165.5 | A | 3, -2.10 | 78, -7.30 | 2, -0.07 |
| 173.1 | B | 1, -1.14 | 73, -7.21 | 18, -0.72 |
| 184.3 | A | 3, -2.58 | 78, -8.19 | 12, -0.47 |
| 184.6 | B | 2, -1.65 | 84, -8.77 | 10, -0.42 |
| 189.4 | A | 3, -2.35 | 82, -8.79 | 7, -0.28 |
| 193.4 | B | 2, -2.14 | 83, -9.10 | 7, -0.32 |
| 198.8 | B | 0, -0.31 | 94, -10.63 | 0, -0.02 |
| 215.7 | B | 1, -1.46 | 93, -11.42 | 0, -0.01 |
| 235.5 | A | 0, -0.45 | 73, -9.76 | 26, -1.39 |
| 238.2 | B | 0, -0.55 | 76, -10.21 | 23, -1.25 |
| 277.2 | A | 5, -6.36 | 91, -14.51 | 3, -0.20 |
| 278.7 | B | 5, -6.90 | 91, -14.56 | 3, -0.17 |
| 285.0 | B | 6, -9.27 | 91, -14.89 | 0, -0.02 |
| 310.6 | A | 2, -3.25 | 98, -17.41 | 0, -0.01 |
| 320.7 | A | 0, -0.52 | 99, -18.12 | 0, 0.00 |
| 326.5 | B | 2, -5.20 | 96, -18.03 | 0, -0.01 |
| 331.6 | A | 0, -0.27 | 95, -18.05 | 0, -0.01 |
| 337.7 | B | 1, -0.17 | 97, -18.83 | 0, -0.01 |
| 338.9 | A | 0, -0.46 | 96, -18.49 | 0, -0.01 |
| 338.9 | B | 3, -8.01* | 92, -17.73 | 0, -0.02 |
| 348.0 | B | 2, -4.47 | 93, -18.47 | 0, -0.01 |
| 355.2 | A | 7, -11.18 | 92, -18.75 | 0, -0.01 |
| 357.4 | B | 5, -5.94 | 94, -19.23 | 0, -0.01 |
| 362.6 | B | 0, -0.51 | 96, -19.99 | 0, -0.01 |
| 363.5 | A | 0, -0.53 | 95, -19.75 | 0, -0.01 |
| 367.2 | B | 2, -3.37 | 91, -19.16 | 0, 0.00 |
| 373.4 | B | 0, -0.40 | 96, -20.56 | 0, -0.01 |
| 378.4 | A | 0, -0.22 | 95, -20.49 | 0, -0.01 |
| 383.4 | A | 1, -2.55 | 93, -20.40 | 0, -0.02 |
| 389.8 | A | 2, -4.76 | 92, -20.48 | 0, -0.01 |
| 400.2 | B | 0, -1.10 | 91, -20.72 | 0, -0.02 |
| 425.5 | B | 1, -3.26 | 94, -22.90 | 0, -0.02 |
| 427.4 | A | 0, -1.25 | 96, -23.44 | 0, -0.01 |
| 438.4 | A | 0, -0.72 | 97, -24.18 | 0, -0.01 |
| 449.2 | B | 0, -0.88 | 94, -24.23 | 0, -0.03 |
| 509.5 | A | 1, -5.87 | 98, -28.56 | 0, 0.00 |
| 514.8 | B | 3, -11.88 | 85, -25.08 | 0, 0.00 |
| 520.8 | A | 2, -5.71* | 91, -27.49 | 0, 0.00 |
| 523.7 | B | 1, -1.49 | 97, -29.00 | 0, -0.01 |
| 529.3 | A | 2, -3.47 | 88, -26.52 | 0, -0.01 |
| 545.0 | B | 1, -3.15 | 98, -30.45 | 0, -0.01 |
| 551.8 | A | 2, -7.28 | 91, -28.49 | 0, 0.00 |
| 555.6 | B | 2, -5.08 | 88, -27.89 | 0, -0.02 |
| 805.0 | B | 94, -214.42 | 6, -2.69 | 0, -0.05 |
| 840.3 | A | 97, -238.13 | 2, -1.16 | 0, 0.00 |
| 857.9 | B | 99, -246.76 | 1, -0.57 | 0, -0.02 |
| 858.8 | A | 99, -246.65 | 1, -0.61 | 0, -0.02 |
| 906.9 | A | 99, -260.57 | 1, -0.56 | 0, -0.02 |
| 908.7 | B | 96, -253.48 | 3, -1.67 | 0, -0.06 |
| 910.5 | A | 96, -253.65 | 3, -1.72 | 0, -0.06 |
| 980.5 | A | 97, -275.33 | 3, -1.53 | 0, -0.03 |
| 981.8 | B | 97, -276.32 | 3, -1.45 | 0, -0.03 |
| 1012.2 | B | 97, -282.79 | 3, -1.83 | 0, -0.04 |
| 1013.4 | A | 96, -281.58 | 4, -1.98 | 0, -0.03 |
| 1085.3 | B | 96, -301.91 | 3, -2.07 | 0, -0.02 |
| 1086.7 | A | 96, -302.16 | 4, -2.10 | 0, -0.01 |
| 1091.4 | B | 96, -303.20 | 4, -2.22 | 0, -0.03 |
| 1151.2 | A | 94, -309.06 | 6, -3.51 | 0, -0.01 |
| 1151.4 | B | 94, -310.04 | 5, -3.43 | 0, -0.01 |
| 3209.3 | B | 94, -868.35 | 6, -11.21 | 0, 0.00 |
| 3209.4 | A | 94, -868.39 | 6, -11.21 | 0, 0.00 |
| 3360.4 | A | 94, -910.62 | 6, -11.56 | 0, 0.00 |
| 3365.1 | B | 94, -909.91 | 6, -11.80 | 0, 0.00 |
| 3365.6 | A | 94, -909.99 | 6, -11.81 | 0, 0.00 |
| 3433.7 | B | 94, -929.49 | 6, -11.91 | 0, 0.00 |
| 3448.3 | B | 94, -934.90 | 6, -11.74 | 0, 0.00 |
| 3452.1 | A | 94, -936.01 | 6, -11.75 | 0, 0.00 |

For a small change of mass, or a mode that the element dominates, and unless the mode mixes with a near one of its own symmetry, a shift is close to ω[√(1 − s(1 − m/m′)) − 1], where m and m′ are the two masses and s is the element's share of the kinetic energy. That is exact for a diatomic molecule, and for any mode to first order in the change of mass. For the mode at 3452 cm⁻¹ (A) with ²H that is 3452.1 × [√(1 − 0.939 × 0.4995) − 1] = -936.44 cm⁻¹, against -936.01 from the whole matrix. The shifts are harmonic, and leave out the change of volume and the disorder of a mixture of isotopes.

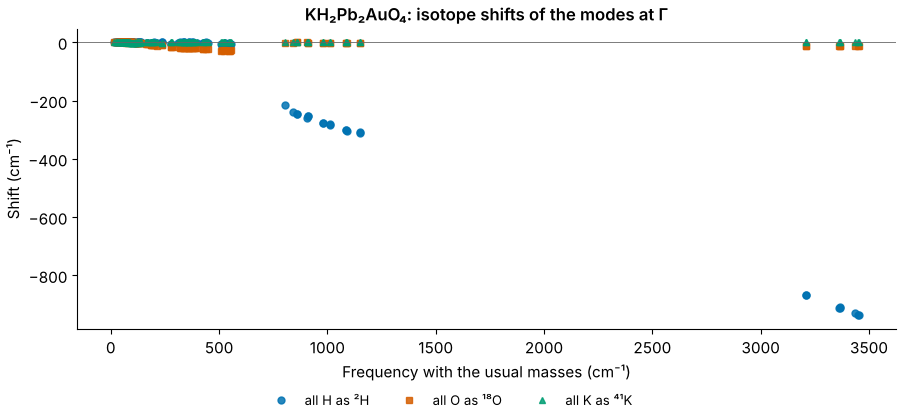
How far each real mode at Γ of polymorph F3 of KH2Pb2AuO4 moves when all atoms of one element are given another isotope's mass.
